# The orderings of Ga2Ir3Pb3O12 on framework F3

The nominal charges in Ga2Ir3Pb3O12 are Ga +3, Ir +4, Pb +2 and O -2. This lists ways in which its elements can be arranged on one framework, each relaxed, atoms and cell together. These energies come from a learned interatomic potential, not from DFT, and are for static structures at zero pressure.

Framework F3 was taken from state S8. In its cell of 60 atoms, Ga and Ir share sites, which gives 5005 arrangements. With the shared sites taken as alike it has space group Cm, and 6 symmetry operations map the cell on itself. Symmetry leaves 905 distinct ones, and all were relaxed. In 13 the atoms left the framework as they relaxed.

The mean cell, in Å and degrees: a 7.859, b 7.912, c 13.208, α 78.8, β 100.8, γ 107.1
Its other atoms, in fractional coordinates:
Pb 0.508 0.155 0.829
Pb 0.626 0.375 0.544
Pb 0.655 0.008 0.373
Pb 0.177 0.820 0.828
Pb 0.298 0.035 0.542
Pb 0.319 0.674 0.374
Pb 0.842 0.487 0.831
Pb 0.956 0.706 0.542
Pb 0.990 0.336 0.377
O 0.963 0.039 0.660
O 0.791 0.205 0.929
O 0.442 0.228 0.987
O 0.776 0.229 0.138
O 0.781 0.888 0.241
O 0.613 0.054 0.542
O 0.780 0.222 0.712
O 0.779 0.886 0.833
O 0.786 0.872 0.030
O 0.445 0.222 0.183
O 0.633 0.368 0.367
O 0.966 0.030 0.418
O 0.628 0.704 0.659
O 0.454 0.873 0.928
O 0.106 0.895 0.986
O 0.442 0.893 0.136
O 0.449 0.553 0.242
O 0.282 0.721 0.541
O 0.444 0.886 0.712
O 0.446 0.555 0.833
O 0.460 0.545 0.030
O 0.111 0.890 0.183
O 0.298 0.034 0.366
O 0.634 0.698 0.417
O 0.297 0.373 0.660
O 0.124 0.538 0.930
O 0.776 0.561 0.988
O 0.111 0.565 0.138
O 0.114 0.221 0.241
O 0.949 0.386 0.541
O 0.114 0.556 0.711
O 0.114 0.221 0.833
O 0.119 0.207 0.031
O 0.778 0.557 0.183
O 0.966 0.702 0.366
O 0.302 0.363 0.418
The shared sites:
1 0.688 0.986 0.105
2 0.943 0.055 0.921
3 0.710 0.956 0.680
4 0.376 0.290 0.302
5 0.620 0.384 0.092
6 0.355 0.649 0.106
7 0.608 0.723 0.923
8 0.375 0.624 0.680
9 0.042 0.958 0.302
10 0.284 0.051 0.091
11 0.022 0.321 0.107
12 0.278 0.389 0.923
13 0.044 0.289 0.679
14 0.710 0.624 0.302
15 0.950 0.717 0.092

Each line gives the elements on the shared sites in that order, the space group before relaxing if it isn't P1, the number of arrangements that symmetry makes the same as this one, the relaxed volume in Å³/atom, and the energy in meV per atom above the lowest state of Ga2Ir3Pb3O12 that the search found. These are the 100 lowest of the 905, in no order.

Ga Ga Ir Ir Ir Ir Ga Ir Ir Ir Ga Ir Ga Ir Ga, ×6, 12.55, +61.1
Ga Ir Ga Ir Ir Ga Ir Ir Ir Ir Ga Ga Ir Ir Ga, ×3, 12.67, +40.3
Ga Ga Ir Ga Ir Ga Ga Ir Ir Ir Ga Ir Ir Ir Ir, ×3, 12.63, +26.8
Ir Ir Ir Ir Ga Ga Ir Ir Ga Ir Ga Ga Ir Ir Ga, ×6, 12.63, +61.4
Ir Ga Ir Ga Ir Ga Ga Ir Ir Ir Ga Ga Ir Ir Ir, Cm, ×3, 12.45, +48.6
Ga Ir Ir Ir Ga Ga Ga Ir Ir Ga Ga Ir Ir Ir Ir, ×6, 12.61, +20.8
Ir Ir Ir Ir Ga Ga Ga Ir Ir Ga Ga Ga Ir Ir Ir, ×6, 12.47, +53.5
Ga Ga Ir Ir Ir Ir Ir Ir Ir Ga Ga Ga Ga Ir Ir, ×6, 12.75, +39.6, left the framework
Ga Ir Ir Ir Ir Ga Ir Ir Ga Ir Ga Ga Ir Ga Ir, ×3, 12.68, +42.4
Ir Ga Ir Ga Ir Ir Ga Ir Ir Ga Ir Ga Ga Ir Ir, ×6, 12.54, +57.0
Ir Ga Ir Ga Ir Ir Ga Ga Ir Ir Ir Ga Ga Ir Ir, Cm, ×3, 12.59, +59.2
Ga Ga Ir Ir Ir Ga Ga Ir Ir Ir Ir Ga Ga Ir Ir, ×3, 12.41, +53.5
Ga Ga Ir Ir Ir Ga Ga Ir Ir Ir Ga Ga Ir Ir Ir, ×1, 12.61, +14.8
Ir Ga Ir Ir Ga Ga Ga Ir Ir Ga Ga Ir Ir Ir Ir, Cm, ×3, 12.47, +53.2
Ir Ga Ga Ir Ir Ir Ga Ir Ir Ga Ir Ga Ir Ir Ga, ×6, 12.48, +53.0
Ga Ir Ga Ir Ir Ga Ga Ir Ir Ir Ir Ga Ir Ir Ga, ×6, 12.50, +61.2
Ir Ga Ga Ir Ir Ir Ga Ga Ir Ir Ir Ga Ir Ir Ga, ×6, 12.43, +61.8
Ga Ga Ir Ir Ir Ga Ir Ir Ir Ga Ga Ir Ir Ir Ga, ×3, 12.61, +22.1
Ir Ga Ir Ir Ir Ga Ir Ga Ir Ir Ga Ga Ir Ir Ga, ×6, 12.49, +57.9
Ir Ga Ir Ir Ga Ir Ga Ir Ir Ga Ir Ga Ir Ir Ga, Cm, ×1, 12.41, +47.5
Ga Ga Ir Ir Ir Ga Ir Ir Ir Ir Ga Ga Ga Ir Ir, ×3, 12.65, +37.5
Ga Ir Ir Ga Ir Ga Ir Ir Ga Ir Ga Ir Ir Ga Ir, ×1, 12.74, +61.6
Ir Ga Ir Ir Ir Ir Ga Ga Ga Ir Ir Ga Ir Ga Ir, ×6, 12.69, +40.0
Ir Ga Ir Ir Ir Ga Ga Ir Ga Ir Ga Ga Ir Ir Ir, ×6, 12.45, +49.0
Ga Ga Ir Ir Ir Ga Ga Ir Ga Ir Ga Ir Ir Ir Ir, ×6, 12.63, +27.1
Ga Ir Ga Ga Ir Ga Ga Ir Ir Ir Ga Ir Ir Ir Ir, ×6, 12.68, +53.0
Ga Ir Ir Ga Ir Ga Ir Ir Ir Ga Ga Ir Ga Ir Ir, ×6, 12.72, +51.1
Ga Ir Ir Ir Ga Ga Ga Ir Ir Ga Ir Ir Ir Ir Ga, ×3, 12.63, +46.7
Ir Ir Ir Ir Ga Ga Ga Ir Ir Ga Ir Ga Ir Ir Ga, Cm, ×3, 12.52, +53.9
Ga Ga Ir Ir Ga Ga Ir Ir Ir Ir Ga Ir Ga Ir Ir, ×6, 12.66, +40.6
Ga Ir Ir Ir Ga Ir Ir Ir Ir Ga Ga Ga Ga Ir Ir, ×6, 12.65, +50.3, left the framework
Ga Ir Ir Ga Ga Ga Ir Ir Ir Ir Ga Ir Ir Ga Ir, ×3, 12.71, +39.8
Ga Ga Ir Ir Ir Ga Ga Ir Ir Ga Ga Ir Ir Ir Ir, ×6, 12.61, +18.0
Ir Ga Ir Ir Ir Ga Ga Ir Ir Ga Ga Ga Ir Ir Ir, ×6, 12.52, +55.4
Ga Ir Ir Ga Ir Ga Ir Ir Ir Ga Ga Ir Ir Ga Ir, ×6, 12.71, +42.0
Ga Ga Ga Ir Ir Ir Ga Ir Ir Ga Ga Ir Ir Ir Ir, ×6, 12.52, +59.5
Ga Ir Ga Ir Ir Ga Ga Ir Ir Ir Ga Ga Ir Ir Ir, ×6, 12.66, +38.8
Ga Ir Ir Ir Ga Ga Ga Ir Ga Ir Ga Ir Ir Ir Ir, ×6, 12.64, +30.8
Ga Ir Ir Ir Ir Ga Ga Ir Ir Ir Ga Ir Ir Ga Ga, ×6, 12.64, +28.8
Ir Ga Ir Ga Ir Ir Ga Ga Ir Ir Ir Ga Ir Ir Ga, ×6, 12.50, +59.8
Ir Ir Ir Ir Ir Ga Ga Ir Ir Ir Ga Ga Ir Ga Ga, ×6, 12.63, +56.2
Ir Ga Ir Ga Ir Ir Ga Ir Ga Ir Ir Ga Ir Ga Ir, Cm, ×1, 12.63, +24.0
Ga Ir Ir Ir Ga Ga Ir Ir Ir Ga Ga Ir Ir Ir Ga, ×1, 12.63, +23.2
Ir Ga Ir Ir Ir Ga Ga Ir Ir Ga Ir Ga Ga Ir Ir, ×6, 12.40, +52.5
Ir Ga Ir Ga Ir Ga Ga Ir Ir Ga Ga Ir Ir Ir Ir, ×6, 12.53, +62.4
Ir Ir Ir Ir Ga Ga Ir Ir Ga Ga Ga Ir Ir Ir Ga, ×6, 12.71, +61.9
Ga Ga Ir Ir Ir Ga Ga Ir Ir Ga Ir Ir Ir Ga Ir, ×6, 12.53, +59.8
Ir Ga Ir Ga Ir Ir Ga Ir Ga Ir Ir Ga Ga Ir Ir, Cm, ×3, 12.83, +38.4
Ga Ir Ir Ga Ga Ir Ga Ir Ir Ga Ga Ir Ir Ir Ir, ×6, 12.60, +60.6
Ga Ga Ir Ir Ga Ir Ga Ir Ir Ga Ga Ir Ir Ir Ir, ×6, 12.46, +44.1
Ga Ga Ir Ir Ga Ga Ga Ir Ir Ir Ir Ir Ir Ga Ir, ×6, 12.52, +61.3
Ga Ir Ir Ir Ir Ga Ir Ga Ir Ir Ga Ga Ir Ga Ir, ×6, 12.68, +52.4
Ga Ir Ir Ga Ga Ga Ir Ir Ir Ga Ga Ir Ir Ir Ir, ×3, 12.67, +27.5
Ir Ga Ir Ir Ir Ir Ga Ir Ga Ir Ir Ga Ir Ga Ga, Cm, ×3, 12.62, +40.2
Ga Ir Ir Ga Ir Ga Ga Ir Ir Ir Ga Ir Ir Ga Ir, ×6, 12.68, +42.6
Ga Ir Ir Ir Ga Ga Ga Ir Ir Ga Ir Ga Ir Ir Ir, ×6, 12.51, +44.2
Ga Ir Ga Ir Ir Ir Ga Ir Ir Ir Ga Ga Ga Ir Ir, ×3, 12.76, +62.0
Ir Ga Ir Ir Ir Ir Ga Ir Ir Ga Ir Ga Ga Ga Ir, Cm, ×3, 12.44, +61.4
Ga Ga Ir Ga Ir Ir Ga Ir Ir Ir Ga Ir Ir Ir Ga, ×6, 12.65, +53.9
Ga Ir Ga Ga Ir Ga Ir Ir Ir Ga Ga Ir Ir Ir Ir, ×6, 12.70, +51.8
Ir Ir Ir Ga Ir Ga Ga Ir Ir Ir Ga Ga Ga Ir Ir, ×6, 12.68, +53.1, left the framework
Ir Ga Ir Ir Ir Ga Ga Ga Ir Ga Ir Ga Ir Ir Ir, ×6, 12.48, +50.5
Ga Ir Ir Ir Ga Ga Ir Ir Ir Ir Ga Ir Ga Ir Ga, ×3, 12.67, +42.8
Ga Ga Ir Ir Ir Ir Ga Ir Ir Ga Ga Ir Ir Ga Ir, ×6, 12.56, +55.6
Ga Ir Ir Ga Ga Ga Ga Ir Ir Ga Ir Ir Ir Ir Ir, ×6, 12.63, +59.0
Ga Ir Ga Ir Ir Ga Ga Ir Ir Ir Ga Ir Ir Ir Ga, ×6, 12.65, +42.2
Ga Ir Ir Ir Ir Ga Ir Ga Ir Ir Ga Ir Ir Ga Ga, ×6, 12.71, +51.3
Ga Ga Ir Ir Ir Ir Ir Ir Ir Ir Ga Ga Ir Ga Ga, ×6, 12.59, +54.2
Ga Ga Ir Ir Ir Ga Ir Ir Ir Ga Ir Ga Ir Ir Ga, ×6, 12.42, +53.2
Ir Ga Ir Ir Ir Ir Ga Ga Ir Ir Ga Ga Ga Ir Ir, ×6, 12.43, +61.5
Ga Ir Ga Ir Ir Ga Ir Ga Ir Ir Ga Ga Ir Ir Ir, ×6, 12.78, +62.0
Ga Ir Ga Ir Ir Ga Ir Ir Ir Ga Ga Ga Ir Ir Ir, ×6, 12.66, +42.1
Ga Ir Ir Ir Ga Ga Ir Ir Ga Ga Ga Ir Ir Ir Ir, ×6, 12.66, +29.5
Ga Ir Ir Ir Ir Ga Ir Ir Ir Ga Ga Ir Ga Ga Ir, ×3, 12.70, +54.0
Ga Ir Ir Ir Ir Ga Ir Ir Ir Ir Ga Ga Ir Ga Ga, ×6, 12.65, +26.8
Ir Ga Ga Ga Ir Ir Ga Ir Ir Ga Ir Ga Ir Ir Ir, ×6, 12.51, +57.9
Ir Ga Ir Ga Ir Ga Ga Ir Ir Ir Ga Ir Ir Ir Ga, Cm, ×3, 12.50, +62.5
Ga Ga Ir Ir Ir Ga Ga Ga Ga Ir Ir Ir Ir Ir Ir, ×6, 12.81, +56.5
Ga Ga Ir Ir Ir Ir Ga Ir Ir Ir Ga Ga Ga Ir Ir, ×6, 12.63, +42.3
Ga Ir Ga Ir Ir Ga Ir Ir Ga Ir Ga Ga Ir Ir Ir, ×6, 12.68, +52.4
Ga Ir Ir Ir Ga Ga Ir Ga Ir Ga Ga Ir Ir Ir Ir, ×6, 12.67, +42.6
Ga Ir Ir Ga Ga Ir Ir Ir Ir Ga Ga Ga Ir Ir Ir, ×6, 12.64, +60.9
Ga Ga Ir Ir Ir Ga Ir Ir Ga Ir Ir Ga Ir Ir Ga, ×6, 12.48, +60.8
Ir Ga Ir Ga Ga Ir Ga Ir Ir Ga Ir Ga Ir Ir Ir, Cm, ×3, 12.45, +52.5
Ga Ga Ir Ga Ir Ga Ir Ir Ir Ga Ga Ir Ir Ir Ir, ×6, 12.64, +28.7
Ir Ga Ir Ga Ir Ga Ir Ir Ir Ga Ga Ga Ir Ir Ir, ×6, 12.56, +55.3
Ir Ga Ir Ir Ir Ga Ir Ir Ga Ga Ga Ga Ir Ir Ir, ×6, 12.63, +54.2
Ga Ga Ir Ir Ir Ga Ir Ga Ga Ir Ga Ir Ir Ir Ir, ×3, 12.69, +53.1
Ga Ga Ir Ga Ir Ga Ir Ir Ir Ir Ir Ga Ir Ir Ga, ×6, 12.54, +60.7
Ga Ga Ir Ga Ga Ga Ir Ir Ir Ir Ir Ir Ga Ir Ir, ×6, 12.79, +59.1, left the framework
Ga Ga Ir Ir Ga Ga Ir Ir Ga Ir Ga Ir Ir Ir Ir, ×3, 12.65, +29.5
Ga Ir Ir Ir Ga Ga Ir Ir Ir Ga Ir Ga Ir Ir Ga, ×6, 12.54, +55.4
Ir Ga Ir Ir Ir Ga Ga Ir Ir Ir Ga Ga Ir Ir Ga, Cm, ×3, 12.42, +40.0
Ir Ga Ir Ir Ir Ir Ga Ga Ir Ir Ir Ga Ga Ir Ga, Cm, ×3, 12.53, +58.5
Ga Ga Ir Ga Ir Ga Ga Ir Ir Ga Ir Ir Ir Ir Ir, ×6, 12.61, +57.7
Ga Ga Ir Ir Ir Ga Ir Ir Ir Ir Ga Ir Ga Ir Ga, ×6, 12.65, +42.4
Ga Ir Ir Ga Ir Ga Ir Ga Ir Ir Ga Ga Ir Ir Ir, ×6, 12.68, +52.9
Ir Ga Ir Ir Ga Ir Ga Ir Ir Ir Ir Ga Ga Ir Ga, Cm, ×3, 12.49, +53.2
Ga Ga Ir Ir Ir Ga Ir Ir Ir Ga Ga Ga Ir Ir Ir, ×3, 12.60, +19.9
Ga Ir Ir Ga Ir Ga Ir Ir Ir Ir Ga Ir Ga Ir Ga, ×6, 12.71, +53.4

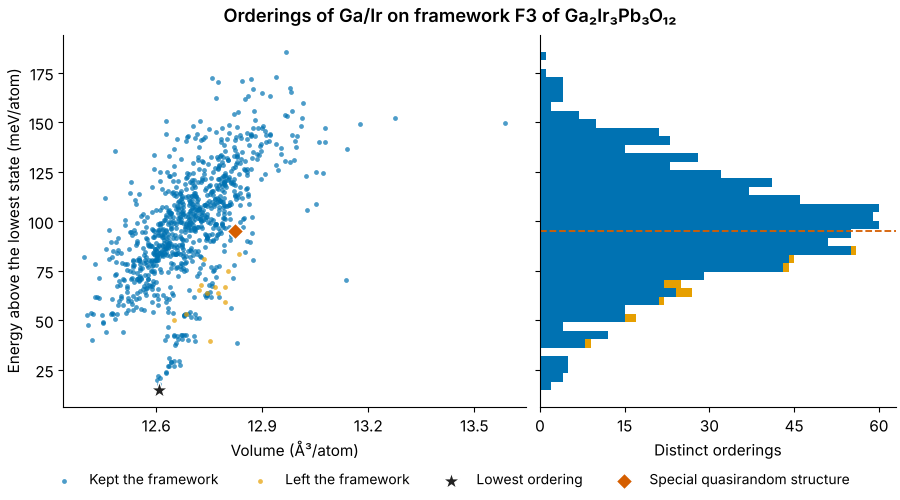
The 905 distinct orderings of Ga/Ir in the 60-atom cell of framework F3 lie from +14.8 to +185.7 meV/atom once relaxed. The special quasirandom structure lies at +95.3. The mean over all arrangements is +98.2. In 13 the atoms left the framework.
